# Photoelasticity: Cd5Bi6PbO18F6, polymorph F1

The nominal charges in Cd5Bi6PbO18F6 are Cd +2, Bi +5, Pb +2, O -2 and F -1.

## Ordering F1-1 (P1)

It stands for 60% of the polymorph at 300 K. Its modes are its own, so what follows isn't averaged with other orderings.

The modes are from r²SCAN+rVV10, and the response to a field from HSE06, in our DFT code. The log of the vibrations tells of the spins.

A strain changes the refractive indices. The photoelastic tensor p is the slope of the inverse of ε∞ against the strain.

The relaxed cell was strained in each of the six ways, in both senses, with the atoms held at their fractional places. The stress in GPa, positive in tension, and the forces in eV/Å are from r²SCAN+rVV10 on a mesh of 6×4×3 k-points. ε∞ is from HSE06 on a mesh of 3×2×2. Shears are engineering strains, and tensors are listed as xx, yy, zz, yz, xz and xy. Our DFT code returned:

```
strain xx +1%
stress 1.9490 0.8161 0.8350 -0.0187 -0.1037 0.1014
ε∞ 3.957442 3.920850 3.698676 -0.103386 -0.042655 -0.009384
O1 0.04878 -0.02237 -0.03408
O2 -0.01192 -0.00127 0.03188
O3 -0.03865 0.00973 0.00801
O4 -0.04242 -0.02765 -0.02574
O5 -0.04339 0.01444 0.04008
O6 -0.06613 -0.00111 -0.01606
O7 -0.08802 -0.01428 -0.00011
O8 0.41737 0.19770 -0.26548
O9 -0.03361 0.03958 0.02639
O10 0.00031 0.00747 -0.00196
O11 -0.02278 0.00326 -0.02169
O12 -0.41359 -0.20516 0.25924
O13 0.13913 0.01580 -0.00970
O14 -0.01345 0.02948 0.01052
O15 -0.01146 0.02993 -0.01087
O16 -0.12589 0.05576 0.03843
O17 -0.04148 -0.00708 0.00764
O18 -0.00324 -0.00649 0.00787
F1 0.04052 0.02510 0.01357
F2 -0.04288 0.04381 0.00369
F3 0.05624 -0.02324 -0.03460
F4 0.00769 -0.00687 0.00715
F5 -0.03404 0.01361 -0.00010
F6 0.00607 -0.01343 0.01069
Cd1 0.01784 -0.00041 -0.03258
Cd2 0.06872 0.01798 0.00398
Cd3 -0.00961 0.05942 -0.05214
Cd4 0.00361 0.02346 0.01747
Cd5 0.02834 -0.01667 -0.00683
Pb1 0.00814 0.02934 0.06260
Bi1 0.11309 -0.03976 -0.11190
Bi2 0.21499 -0.00550 0.03656
Bi3 -0.08218 0.06027 0.09800
Bi4 -0.03710 -0.11932 0.02266
Bi5 -0.02579 -0.03822 0.00374
Bi6 0.01684 -0.12730 -0.08637

strain xx -1%
stress -2.0577 -0.8830 -0.9078 0.0234 0.1135 -0.0957
ε∞ 3.906283 3.915970 3.695248 -0.103297 -0.040843 -0.016174
O1 -0.06309 0.02745 0.04249
O2 0.01674 0.00341 -0.03572
O3 0.03308 -0.00742 -0.01389
O4 0.04151 0.02956 0.02839
O5 0.04746 -0.01635 -0.04251
O6 0.06445 0.00091 0.01737
O7 0.09316 0.01577 -0.00448
O8 -0.43922 -0.21561 0.28392
O9 0.04699 -0.04386 -0.03152
O10 0.00131 -0.00713 -0.00134
O11 0.02449 -0.00459 0.02169
O12 0.43526 0.22353 -0.27507
O13 -0.13976 -0.01649 0.00852
O14 0.01743 -0.02762 -0.01084
O15 0.01153 -0.03209 0.01060
O16 0.13347 -0.06318 -0.04157
O17 0.04120 0.00810 -0.01149
O18 0.00469 0.00715 -0.00333
F1 -0.04070 -0.02924 -0.01410
F2 0.04485 -0.04644 -0.00368
F3 -0.06283 0.02370 0.03876
F4 -0.00736 0.00639 -0.00768
F5 0.03896 -0.01502 0.00277
F6 -0.00471 0.01491 -0.00959
Cd1 -0.02010 -0.00049 0.03691
Cd2 -0.08174 -0.01443 -0.00319
Cd3 0.00828 -0.06134 0.05542
Cd4 -0.00307 -0.02550 -0.02026
Cd5 -0.03109 0.01934 0.00807
Pb1 -0.00657 -0.03490 -0.06823
Bi1 -0.12396 0.04277 0.11674
Bi2 -0.22318 -0.00323 -0.03827
Bi3 0.08499 -0.05822 -0.09689
Bi4 0.03887 0.12608 -0.02778
Bi5 0.03407 0.04016 -0.00636
Bi6 -0.01538 0.13393 0.09609

strain yy +1%
stress 0.8129 1.9718 0.7296 -0.1320 -0.0817 0.0154
ε∞ 3.933853 3.934674 3.701528 -0.105504 -0.042194 -0.017064
O1 -0.02348 0.01687 0.01477
O2 -0.03910 -0.01343 -0.02180
O3 0.02296 -0.02588 -0.00498
O4 -0.03979 -0.13472 0.00979
O5 -0.06692 -0.01150 0.00253
O6 0.00145 0.00963 0.02769
O7 0.00457 0.01535 -0.00666
O8 0.09632 0.05155 -0.06833
O9 0.05046 0.10181 -0.03042
O10 -0.01905 -0.50159 0.33563
O11 -0.03627 -0.00749 -0.03720
O12 -0.09917 -0.04671 0.06713
O13 0.12025 0.04557 0.00804
O14 0.05996 0.11686 0.01640
O15 0.03476 0.10962 0.04936
O16 -0.03905 0.10315 0.02695
O17 -0.04724 0.02498 0.00283
O18 0.02416 0.50821 -0.33158
F1 -0.01511 0.04769 -0.01346
F2 0.00231 0.06372 0.01076
F3 0.03144 -0.03158 -0.03273
F4 0.02436 0.10023 -0.03515
F5 -0.00040 0.04388 0.02281
F6 -0.01200 -0.02032 -0.00189
Cd1 -0.01913 -0.00634 -0.03926
Cd2 -0.04047 -0.00051 0.03014
Cd3 0.01243 -0.02341 0.08611
Cd4 -0.01877 0.02655 -0.03830
Cd5 0.01219 -0.02099 -0.00664
Pb1 -0.03124 -0.00892 0.00810
Bi1 0.09832 -0.12179 -0.02507
Bi2 0.10839 -0.07799 -0.01671
Bi3 -0.12493 0.22439 0.05844
Bi4 -0.00677 -0.18716 0.09030
Bi5 0.02200 -0.15676 -0.08463
Bi6 -0.04739 -0.21296 -0.07302

strain yy -1%
stress -0.8866 -2.1308 -0.7790 0.1460 0.0891 -0.0254
ε∞ 3.929278 3.901663 3.692044 -0.101092 -0.041297 -0.008552
O1 0.02868 -0.01889 -0.01553
O2 0.04069 0.01293 0.02088
O3 -0.02671 0.02839 0.00069
O4 0.04515 0.14210 -0.01104
O5 0.07561 0.01373 -0.00251
O6 -0.00417 -0.01033 -0.02784
O7 -0.00728 -0.01725 0.00334
O8 -0.10192 -0.05707 0.07136
O9 -0.05766 -0.11549 0.03460
O10 0.02179 0.52605 -0.36266
O11 0.03977 0.01083 0.03614
O12 0.10521 0.05119 -0.06805
O13 -0.13099 -0.05396 -0.00882
O14 -0.06769 -0.12483 -0.01915
O15 -0.04540 -0.11936 -0.05441
O16 0.04437 -0.10658 -0.02721
O17 0.06126 -0.03160 -0.00495
O18 -0.02463 -0.53259 0.35935
F1 0.01774 -0.05189 0.01456
F2 -0.00539 -0.06729 -0.01118
F3 -0.03385 0.03302 0.03531
F4 -0.02697 -0.10932 0.04189
F5 -0.00465 -0.04984 -0.02732
F6 0.01300 0.02111 0.00491
Cd1 0.02182 0.00401 0.04274
Cd2 0.04241 0.00414 -0.03327
Cd3 -0.01683 0.02914 -0.09648
Cd4 0.02253 -0.02873 0.03999
Cd5 -0.01163 0.02719 0.00728
Pb1 0.03598 0.00594 -0.00593
Bi1 -0.10720 0.13853 0.02630
Bi2 -0.11374 0.08101 0.01892
Bi3 0.12979 -0.23441 -0.05554
Bi4 0.00911 0.20033 -0.09792
Bi5 -0.02532 0.17255 0.08990
Bi6 0.05714 0.22726 0.08164

strain zz +1%
stress 0.8353 0.7318 1.8713 -0.1305 0.0303 0.0439
ε∞ 3.932069 3.924281 3.704476 -0.105117 -0.041608 -0.010997
O1 0.00061 -0.00827 -0.02733
O2 0.03473 0.03022 0.01033
O3 -0.08865 0.03074 0.01357
O4 -0.00350 -0.01800 -0.07022
O5 0.03125 0.00551 0.00476
O6 -0.09012 -0.00699 -0.12039
O7 -0.06801 -0.03935 -0.01409
O8 0.17347 0.08162 -0.10674
O9 0.02637 -0.00108 0.07160
O10 -0.00962 -0.22250 0.14997
O11 0.01056 -0.00482 -0.08227
O12 -0.17396 -0.08380 0.11061
O13 -0.01635 -0.01119 0.01453
O14 -0.03108 0.02121 0.01938
O15 -0.04109 0.01631 0.03151
O16 -0.01060 0.00489 0.03665
O17 -0.00005 -0.00540 0.02713
O18 0.00623 0.22695 -0.15536
F1 0.05082 0.01750 -0.00335
F2 -0.04901 0.05147 0.01126
F3 0.02511 0.00100 -0.00690
F4 0.01767 0.01655 0.03864
F5 -0.02940 0.03026 -0.01002
F6 0.05092 0.01547 0.02093
Cd1 0.02895 0.02651 0.01278
Cd2 -0.03898 0.01877 -0.01215
Cd3 -0.03446 0.01923 -0.06077
Cd4 0.03444 -0.00937 0.03374
Cd5 -0.03697 0.01973 0.01370
Pb1 0.02395 -0.00737 -0.01186
Bi1 0.05923 -0.03217 -0.26551
Bi2 0.08962 -0.07914 0.16671
Bi3 -0.01227 0.00900 0.20430
Bi4 -0.06181 -0.12857 0.06190
Bi5 0.06019 0.10844 0.07404
Bi6 0.07187 -0.09334 -0.18112

strain zz -1%
stress -0.9080 -0.7767 -2.0289 0.1438 -0.0365 -0.0451
ε∞ 3.930990 3.912028 3.689016 -0.101450 -0.041825 -0.014603
O1 0.00038 0.00841 0.03390
O2 -0.04436 -0.03675 -0.01607
O3 0.10229 -0.03371 -0.01696
O4 0.00632 0.01542 0.08123
O5 -0.03960 -0.00482 -0.00186
O6 0.10222 0.00735 0.12978
O7 0.08099 0.04414 0.01297
O8 -0.18209 -0.08891 0.10811
O9 -0.03261 0.00172 -0.08488
O10 0.01138 0.22830 -0.15386
O11 -0.01777 0.00581 0.08807
O12 0.18287 0.09063 -0.11025
O13 0.02113 0.00983 -0.01747
O14 0.03708 -0.01852 -0.02348
O15 0.04687 -0.01746 -0.03444
O16 0.00941 -0.00868 -0.03861
O17 0.00059 0.00362 -0.03163
O18 -0.00483 -0.23221 0.16134
F1 -0.05658 -0.01998 0.00632
F2 0.05471 -0.05325 -0.01501
F3 -0.02893 -0.00219 0.00773
F4 -0.01878 -0.01597 -0.04679
F5 0.02976 -0.03299 0.01162
F6 -0.05827 -0.01968 -0.01897
Cd1 -0.03387 -0.02866 -0.01111
Cd2 0.04333 -0.01635 0.01309
Cd3 0.03247 -0.02053 0.06772
Cd4 -0.03733 0.01186 -0.03692
Cd5 0.04255 -0.02198 -0.01452
Pb1 -0.02536 0.00859 0.00860
Bi1 -0.06477 0.03635 0.28758
Bi2 -0.09529 0.08428 -0.18326
Bi3 0.01006 -0.00326 -0.21373
Bi4 0.06438 0.13649 -0.07249
Bi5 -0.06501 -0.11281 -0.07636
Bi6 -0.07332 0.09593 0.20059

strain yz +2%
stress -0.0609 -0.3011 -0.2984 1.0739 0.0467 -0.0906
ε∞ 3.928456 3.910388 3.691838 -0.084562 -0.043361 -0.011354
O1 0.00345 0.02517 0.03683
O2 -0.00612 -0.00752 0.05816
O3 -0.02231 -0.00600 -0.00910
O4 0.01785 0.04738 -0.10476
O5 -0.03963 0.00648 -0.01067
O6 -0.00948 0.00143 0.03020
O7 0.00627 -0.01602 -0.04425
O8 -0.26225 -0.12921 0.16318
O9 -0.00040 0.01663 0.01342
O10 0.02144 0.73293 -0.48626
O11 0.01431 -0.05340 -0.00776
O12 0.26896 0.12964 -0.16322
O13 0.00278 -0.00130 0.01144
O14 0.04520 0.00553 0.04909
O15 0.02489 0.07135 0.06828
O16 -0.04262 0.05222 0.05263
O17 0.02386 0.01014 -0.04092
O18 -0.03666 -0.72512 0.49626
F1 0.00233 -0.02216 0.02543
F2 0.02477 0.00054 0.05435
F3 0.04480 -0.02690 -0.03716
F4 -0.01079 -0.09049 0.04355
F5 -0.02615 0.03335 0.01747
F6 -0.02624 -0.01920 -0.03563
Cd1 0.00230 -0.02905 0.01320
Cd2 0.03421 0.03091 0.00718
Cd3 0.02353 0.20856 0.01097
Cd4 -0.05316 -0.05327 -0.05151
Cd5 0.00101 -0.00680 0.07459
Pb1 0.00509 -0.05391 -0.06783
Bi1 -0.02771 -0.03417 -0.03114
Bi2 0.02004 -0.05046 -0.13993
Bi3 0.02364 0.06726 -0.00030
Bi4 0.01282 0.08056 -0.11216
Bi5 -0.03955 -0.13419 0.14685
Bi6 -0.02045 -0.06090 -0.03053

strain yz -2%
stress 0.0233 0.2551 0.2500 -1.0532 -0.0393 0.0828
ε∞ 3.936533 3.928429 3.703612 -0.121776 -0.040103 -0.014541
O1 0.00038 -0.02928 -0.03756
O2 -0.00082 0.00045 -0.06416
O3 0.02047 0.00334 0.00843
O4 -0.01112 -0.04223 0.10665
O5 0.04218 -0.00625 0.00876
O6 0.00941 -0.00471 -0.02706
O7 -0.00169 0.01809 0.03933
O8 0.24736 0.12208 -0.15827
O9 -0.00684 -0.01879 -0.00923
O10 -0.01742 -0.67604 0.45316
O11 -0.01662 0.05486 0.01111
O12 -0.25377 -0.12233 0.15886
O13 -0.00136 0.00225 -0.00964
O14 -0.04328 -0.00633 -0.05276
O15 -0.02689 -0.07474 -0.07042
O16 0.04334 -0.05645 -0.05327
O17 -0.02523 -0.00862 0.03930
O18 0.03538 0.66926 -0.46102
F1 -0.00169 0.02026 -0.02276
F2 -0.02296 -0.00292 -0.05470
F3 -0.04810 0.02630 0.03622
F4 0.01012 0.07956 -0.04192
F5 0.02278 -0.03866 -0.02091
F6 0.02695 0.01819 0.03777
Cd1 -0.00523 0.02587 -0.00762
Cd2 -0.02954 -0.02633 -0.01338
Cd3 -0.02222 -0.20109 -0.01833
Cd4 0.05274 0.05993 0.04855
Cd5 -0.00073 0.00720 -0.07135
Pb1 -0.00131 0.05187 0.06640
Bi1 0.02547 0.03858 0.04056
Bi2 -0.02499 0.05354 0.13941
Bi3 -0.02088 -0.05680 0.00436
Bi4 -0.01373 -0.06827 0.09761
Bi5 0.03240 0.12659 -0.13847
Bi6 0.02749 0.06161 0.03632

strain xz +2%
stress -0.2792 -0.1986 0.0024 0.0476 1.2672 -0.0906
ε∞ 3.928549 3.913014 3.693852 -0.103283 -0.036896 -0.012944
O1 -0.04179 -0.02906 0.01210
O2 0.01202 0.01828 0.07797
O3 0.02765 -0.00639 -0.25938
O4 -0.04086 0.04079 -0.07827
O5 0.08617 -0.04231 0.11252
O6 -0.01893 -0.02335 -0.23161
O7 0.05949 0.02218 -0.22841
O8 -0.56670 -0.27770 0.35092
O9 0.04010 -0.01027 0.11082
O10 0.00902 0.01395 -0.02007
O11 -0.07396 0.05382 0.04129
O12 0.55231 0.28648 -0.34470
O13 -0.02859 -0.02077 -0.00901
O14 -0.02062 0.04127 -0.05873
O15 -0.01324 -0.00841 -0.11904
O16 0.07435 -0.01485 -0.04507
O17 0.01958 0.05469 -0.04119
O18 0.00109 -0.02962 0.00901
F1 0.03946 -0.01469 0.10171
F2 0.00025 0.01360 -0.05972
F3 -0.05692 0.02823 0.08833
F4 0.00400 -0.00807 0.04191
F5 -0.07740 -0.00109 -0.05438
F6 0.07089 0.00942 0.11426
Cd1 -0.03461 -0.00663 0.14513
Cd2 -0.00692 0.01976 -0.12785
Cd3 -0.08301 -0.00387 -0.08405
Cd4 -0.00501 -0.06026 0.05591
Cd5 0.03952 0.01836 -0.11736
Pb1 0.09132 0.00780 0.13449
Bi1 -0.09800 -0.07549 0.17971
Bi2 0.01098 0.00983 0.22184
Bi3 0.14650 -0.01900 0.00115
Bi4 0.00247 0.01545 -0.13246
Bi5 0.02249 0.03161 0.10152
Bi6 -0.14306 -0.03366 0.11070

strain xz -2%
stress 0.1548 0.1427 -0.1310 -0.0384 -1.2690 0.0827
ε∞ 3.934284 3.923043 3.699732 -0.103313 -0.046649 -0.012830
O1 0.03864 0.03126 -0.00328
O2 -0.02221 -0.02537 -0.08232
O3 -0.01116 0.00029 0.25302
O4 0.04370 -0.03952 0.08785
O5 -0.09154 0.04069 -0.11319
O6 0.03613 0.02427 0.23719
O7 -0.03766 -0.01428 0.22018
O8 0.52704 0.25135 -0.33341
O9 -0.04774 0.00792 -0.11727
O10 -0.00799 -0.01512 0.01690
O11 0.06396 -0.05196 -0.04154
O12 -0.51269 -0.25939 0.32921
O13 0.03643 0.01952 0.00092
O14 0.03587 -0.04075 0.06313
O15 0.02413 0.00703 0.11845
O16 -0.07414 0.00814 0.04854
O17 -0.01803 -0.05560 0.03090
O18 0.00128 0.03044 -0.00588
F1 -0.05311 0.01340 -0.10699
F2 0.00831 -0.01854 0.06051
F3 0.04610 -0.02817 -0.08001
F4 -0.00356 0.00696 -0.04204
F5 0.08195 -0.00214 0.05521
F6 -0.07889 -0.01211 -0.12087
Cd1 0.01898 0.00500 -0.14462
Cd2 0.01498 -0.01570 0.13259
Cd3 0.08849 -0.00114 0.09874
Cd4 -0.00346 0.06338 -0.06120
Cd5 -0.03268 -0.02107 0.11666
Pb1 -0.10786 -0.00726 -0.14357
Bi1 0.07542 0.07889 -0.15237
Bi2 -0.01968 -0.00390 -0.23590
Bi3 -0.14916 0.02593 -0.01725
Bi4 0.01083 -0.00372 0.12643
Bi5 -0.02750 -0.03637 -0.11236
Bi6 0.14683 0.03763 -0.08242

strain xy +2%
stress 0.1355 -0.0230 0.0595 -0.0881 -0.0803 1.2985
ε∞ 3.945010 3.925618 3.702685 -0.100860 -0.041837 -0.009514
O1 -0.02033 -0.04861 -0.00288
O2 -0.06278 -0.07211 -0.02684
O3 0.00444 0.00406 0.00426
O4 -0.10041 -0.14240 0.04245
O5 0.03215 -0.16602 -0.04877
O6 -0.03182 -0.00709 0.01169
O7 -0.02760 0.01570 -0.00245
O8 0.40112 0.19049 -0.25772
O9 0.09026 0.05459 0.01527
O10 -0.00884 -0.02876 0.01424
O11 0.04848 -0.07706 -0.00253
O12 -0.41126 -0.19774 0.26080
O13 -0.02333 0.27580 -0.00793
O14 0.05634 0.10864 0.03034
O15 0.04910 0.12757 0.01714
O16 0.14901 -0.10997 -0.04884
O17 0.01211 -0.18139 0.00257
O18 0.00806 0.04027 -0.02761
F1 0.02577 -0.05245 0.00609
F2 0.03232 0.04374 0.03274
F3 -0.04296 0.00763 0.04301
F4 0.01433 0.03107 -0.00355
F5 0.02039 0.02488 0.02033
F6 -0.03970 -0.04648 -0.03029
Cd1 -0.01896 -0.12621 0.03318
Cd2 0.01460 -0.03844 0.01540
Cd3 0.07796 0.03450 -0.00015
Cd4 0.05039 -0.08459 -0.08512
Cd5 -0.01275 0.04239 0.02069
Pb1 0.08884 -0.11392 -0.01660
Bi1 -0.06730 0.16920 -0.08046
Bi2 0.05716 0.31201 -0.02832
Bi3 0.08385 -0.22240 0.09779
Bi4 -0.19264 0.09863 0.00773
Bi5 -0.01444 0.11656 -0.05356
Bi6 -0.24148 0.01790 0.04786

strain xy -2%
stress -0.2585 -0.1045 -0.1186 0.0853 0.0928 -1.3043
ε∞ 3.918322 3.911263 3.690612 -0.105729 -0.041527 -0.016643
O1 0.02827 0.03997 0.00396
O2 0.07515 0.08304 0.02613
O3 -0.01143 0.00752 -0.00807
O4 0.10634 0.15477 -0.04216
O5 -0.01501 0.16604 0.04625
O6 0.02719 0.00825 -0.01236
O7 0.02592 -0.02367 -0.00052
O8 -0.42597 -0.19966 0.27493
O9 -0.09964 -0.06352 -0.01540
O10 0.00920 0.02547 -0.01587
O11 -0.03625 0.07166 0.00323
O12 0.43558 0.20607 -0.27585
O13 -0.00188 -0.27309 0.01013
O14 -0.07197 -0.11324 -0.03522
O15 -0.05672 -0.13666 -0.02156
O16 -0.13421 0.09157 0.04568
O17 0.00243 0.17551 -0.00572
O18 -0.00636 -0.03640 0.02990
F1 -0.01805 0.04266 -0.00328
F2 -0.03549 -0.04899 -0.03224
F3 0.03791 -0.00940 -0.03784
F4 -0.01368 -0.02999 0.00262
F5 -0.02297 -0.03054 -0.02112
F6 0.04685 0.04864 0.03486
Cd1 0.03005 0.13239 -0.03082
Cd2 -0.00596 0.03893 -0.01940
Cd3 -0.08756 -0.04725 -0.00154
Cd4 -0.04676 0.07753 0.08705
Cd5 0.00365 -0.03437 -0.02135
Pb1 -0.07345 0.10462 0.01624
Bi1 0.05732 -0.15618 0.08676
Bi2 -0.08696 -0.31257 0.03075
Bi3 -0.06504 0.20691 -0.10673
Bi4 0.18441 -0.07706 -0.01253
Bi5 0.00393 -0.09700 0.05953
Bi6 0.24117 0.00806 -0.03847
```

For the strain xx, ε∞ xx has the slope (3.957442 − 3.906283)/0.02 = 2.5579. The slope of the inverse is −ε∞⁻¹ (slope) ε∞⁻¹. Here and for the indices, ε∞ is the unstrained one of the permittivity's run, from a mesh of 4×3×2, whose xx, yy, zz, yz, xz and xy are 3.9504, 3.9497, 3.6980, -0.1036, -0.0425, -0.0205. With the light's pairs xx, yy, zz, yz, xz and xy as rows and the strains as columns, and averaged over the symmetry, p with the atoms held is:

```
-0.164  -0.014  -0.004   0.013   0.009  -0.043
-0.016  -0.105  -0.039   0.026   0.016  -0.024
-0.012  -0.034  -0.056   0.018   0.010  -0.023
-0.001   0.012   0.010  -0.062   0.001  -0.010
 0.004   0.003  -0.002   0.005  -0.016  -0.001
-0.023   0.027  -0.012  -0.005   0.000  -0.012
```

The strain's forces shift the atoms by the inverse of the force constants times those forces, and the Raman tensors turn the shifts into a further change of ε∞, 4π/V times their product. That adds:

```
 0.259   0.219   0.176  -0.001  -0.006   0.043
 0.238   0.331   0.233   0.001  -0.014  -0.019
 0.147   0.199   0.139   0.009  -0.008   0.034
 0.029   0.037   0.032   0.017   0.002   0.003
-0.043  -0.021   0.000  -0.003  -0.005  -0.013
-0.019  -0.068  -0.012  -0.009  -0.010   0.035
```

So the whole tensor is:

```
 0.095   0.204   0.172   0.012   0.003   0.000
 0.222   0.226   0.194   0.027   0.002  -0.042
 0.134   0.166   0.083   0.027   0.002   0.011
 0.028   0.048   0.042  -0.045   0.003  -0.007
-0.040  -0.018  -0.001   0.003  -0.021  -0.014
-0.042  -0.041  -0.024  -0.015  -0.010   0.023
```

The strain xx was repeated from a mesh of 4×3×2, which returned these values of ε∞ for its two senses:

```
3.976673 3.953089 3.700271 -0.103754 -0.043471 -0.017197
3.925438 3.947483 3.696833 -0.103630 -0.041672 -0.023721
```

Its largest entry is p₂₂ = 0.226. The tests of the frequencies move the ions' part by up to 0.0017, and an error of 3% in every Raman tensor, half of the largest change that the finer mesh made in a tensor's square, by up to 0.0105. That repeat moves its column by up to 0.0023. In quadrature, and rounded up, that is ±0.011. The cutoff and the size of the strains weren't tested.

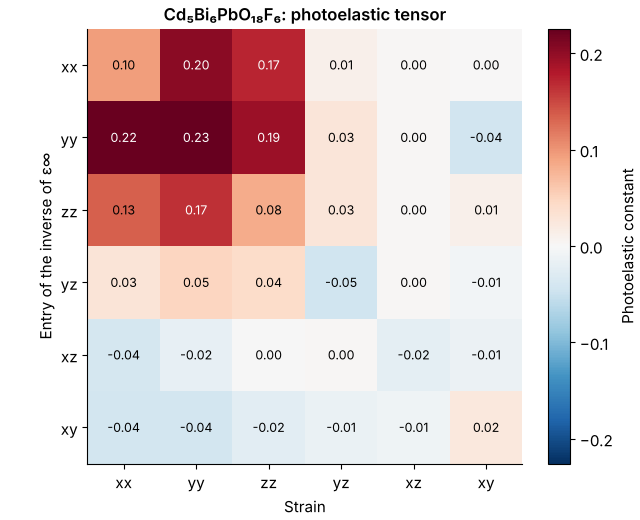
The photoelastic constants of ordering F1-1 (P1), with the atoms free: the change of each entry of the inverse of ε∞ for each strain.

The same stresses and forces give the elastic constants in GPa, with the atoms free:

```
114.3   33.0   43.0   -4.7   -1.9    3.3
 33.0   81.9   34.8   -9.4    0.2    2.2
 43.0   34.8   94.2  -12.7    1.0    4.1
 -4.7   -9.4  -12.7   19.2    1.7   -0.2
 -1.9    0.2    1.0    1.7   25.7   -3.3
  3.3    2.2    4.1   -0.2   -3.3   22.0
```

Their inverse gives the strains for a pressure of 1 GPa as -0.4047, -0.8841, -0.6983, -1.0031, 0.1059, 0.2863%. Through p, ε∞ then changes by 0.05504, 0.07212 and 0.03845 along x, y and z, and over 2n that is 0.01385, 0.01815 and 0.01000 in the index for each GPa.

Sound bends light in proportion to n⁶p²/ρv³. The density ρ is 7390 kg/m³, and the speed v of a compression along each axis, taken as √(C/ρ) with that axis's own constant, is 3933, 3329 and 3570 m/s. With the light's polarisation as rows and the sound's direction as columns, the figures in 10⁻¹⁵ s³/kg are:

```
 1.24   9.44   5.45
 6.78  11.50   6.88
 2.03   5.08   1.04
```

That leaves out the coupling to shear waves along an axis of low symmetry.

The error bars are numerical, and rounded up. They leave out the functional's own error, which is usually the larger, and all effects of temperature.

These are this log's own runs. The modes and the unstrained crystal's tensors are from those of the earlier logs, whose wall times name their builds.

```
Our DFT code, r²SCAN+rVV10 with spin, the stress and forces of a strained cell: 36 atoms (P1 at rest), 6×4×3 k-points, 500 eV, 47 s (median of 12 runs) on one NVIDIA H100 GPU
Our DFT code, HSE06 with spin, ε∞ of a strained cell: 36 atoms (P1 at rest), 3×2×2 k-points, 500 eV, 177 s (median of 19 runs) on one NVIDIA H100 GPU
Our DFT code, HSE06 with spin, ε∞ of a strained cell, from a finer mesh: 36 atoms (P1 at rest), 4×3×2 k-points, 500 eV, 5.9 min (median of 2 runs) on one NVIDIA H100 GPU
```
